# Thermoelectric transport: LuTa3SeBr22, polymorph S2

The bands are VASP's, in r²SCAN, with a Hubbard U where the polymorph has one.

The nominal charges in LuTa3SeBr22 are Lu +3, Ta +5, Se +4 and Br -1.

## Thermoelectric transport in LuTa3SeBr22 (S2)

The values are those of state S2, which stands for the polymorph. The bands, and any rates of scattering, are those of the calculation of the carriers.

### From the bands alone

The Seebeck coefficient S is the mean entropy that a carrier takes with it, over its charge. It depends on how the time between collisions changes with energy, and not on its size, so with few carriers, all of one kind, the bands nearly settle it. Rigid bands are filled to each doping. Two simple models show how much it hangs on the scattering: one time for all carriers, and a rate in proportion to the density of states, as sound waves give. σ/τ is the conductivity for each second of that one time. A mean S is tr(σS)/tr σ, in which each direction counts by its conductivity, so off-diagonal terms can put it outside the three entries shown. The second model's rate can turn the sign of S, which is that model's doing and no prediction. Where heat excites about as many carriers as the doping gives, electrons and holes cancel in S, which then hangs on the gap and on the ratio of their times.

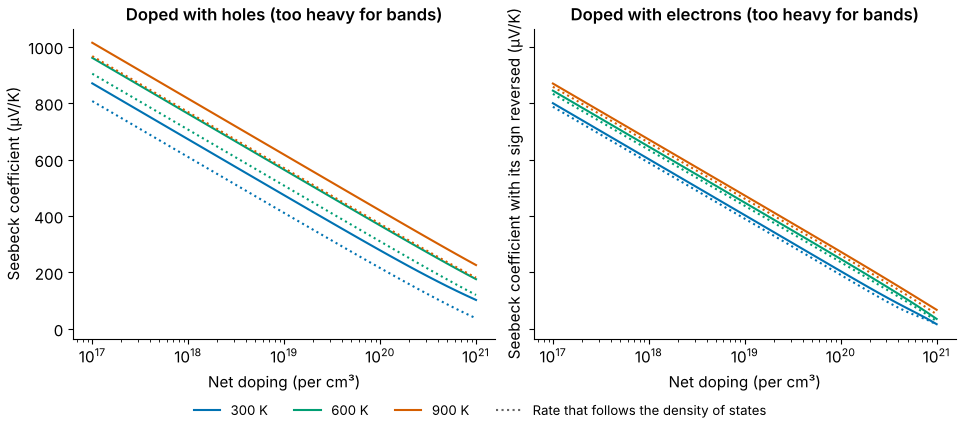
The Seebeck coefficient of LuTa3SeBr22 (S2) from its bands alone, for grains side by side. Solid lines give every carrier the same time between collisions, and dotted ones a rate of scattering in proportion to the density of states. Where the carriers are too heavy for bands, the values are only formal.

With holes, which are too heavy for band transport, so that these are formal values, BoltzTraP2's sums give the following, with S in μV/K:

| T (K) | Net doping per cm³ | Fermi level into the band (eV) | S xx | S yy | S zz | Mean S | Mean S in the second model | σ/τ (S/(m s)) |
| --- | --- | --- | --- | --- | --- | --- | --- | --- |
| 300 | 10¹⁷ | −0.209 | +855 | +895 | +836 | +870 | +807 | 4.55×10¹⁴ |
| 300 | 3×10¹⁷ | −0.181 | +761 | +800 | +742 | +775 | +713 | 1.37×10¹⁵ |
| 300 | 10¹⁸ | −0.149 | +657 | +696 | +638 | +672 | +609 | 4.55×10¹⁵ |
| 300 | 3×10¹⁸ | −0.121 | +562 | +602 | +544 | +577 | +514 | 1.36×10¹⁶ |
| 300 | 10¹⁹ | −0.090 | +459 | +498 | +441 | +474 | +411 | 4.53×10¹⁶ |
| 300 | 3×10¹⁹ | −0.061 | +364 | +404 | +348 | +380 | +317 | 1.34×10¹⁷ |
| 300 | 10²⁰ | −0.028 | +262 | +302 | +252 | +278 | +215 | 4.32×10¹⁷ |
| 300 | 3×10²⁰ | +0.004 | +172 | +212 | +179 | +190 | +126 | 1.17×10¹⁸ |
| 300 | 10²¹ | +0.047 | +84 | +121 | +131 | +102 | +37 | 2.95×10¹⁸ |
| 600 | 10¹⁷ | −0.487 | +945 | +975 | +993 | +961 | +904 | 2.20×10¹⁴ |
| 600 | 3×10¹⁷ | −0.430 | +851 | +880 | +898 | +866 | +810 | 6.60×10¹⁴ |
| 600 | 10¹⁸ | −0.367 | +747 | +776 | +794 | +762 | +706 | 2.20×10¹⁵ |
| 600 | 3×10¹⁸ | −0.311 | +652 | +682 | +700 | +668 | +611 | 6.60×10¹⁵ |
| 600 | 10¹⁹ | −0.248 | +549 | +578 | +596 | +564 | +508 | 2.20×10¹⁶ |
| 600 | 3×10¹⁹ | −0.191 | +454 | +483 | +502 | +469 | +413 | 6.56×10¹⁶ |
| 600 | 10²⁰ | −0.128 | +351 | +380 | +400 | +366 | +310 | 2.15×10¹⁷ |
| 600 | 3×10²⁰ | −0.069 | +258 | +286 | +311 | +274 | +217 | 6.17×10¹⁷ |
| 600 | 10²¹ | 0.000 | +161 | +186 | +222 | +176 | +120 | 1.79×10¹⁸ |
| 900 | 10¹⁷ | −0.784 | +1006 | +1019 | +1050 | +1014 | +967 | 1.46×10¹⁴ |
| 900 | 3×10¹⁷ | −0.698 | +911 | +924 | +956 | +919 | +872 | 4.38×10¹⁴ |
| 900 | 10¹⁸ | −0.605 | +808 | +820 | +852 | +816 | +768 | 1.46×10¹⁵ |
| 900 | 3×10¹⁸ | −0.520 | +713 | +726 | +757 | +721 | +674 | 4.37×10¹⁵ |
| 900 | 10¹⁹ | −0.426 | +609 | +622 | +653 | +617 | +570 | 1.46×10¹⁶ |
| 900 | 3×10¹⁹ | −0.341 | +515 | +527 | +559 | +523 | +475 | 4.36×10¹⁶ |
| 900 | 10²⁰ | −0.247 | +412 | +424 | +456 | +419 | +372 | 1.44×10¹⁷ |
| 900 | 3×10²⁰ | −0.160 | +318 | +330 | +363 | +326 | +279 | 4.22×10¹⁷ |
| 900 | 10²¹ | −0.060 | +220 | +228 | +263 | +226 | +181 | 1.30×10¹⁸ |

With four different tenths of the k-points left out of the fit, the mean S at 300 K and 10¹⁹ holes per cm³ is +470.6, +472.0, +472.7 and +472.9.

With electrons, which are too heavy for band transport, so that these are formal values, BoltzTraP2's sums give the following, with S in μV/K:

| T (K) | Net doping per cm³ | Fermi level into the band (eV) | S xx | S yy | S zz | Mean S | Mean S in the second model | σ/τ (S/(m s)) |
| --- | --- | --- | --- | --- | --- | --- | --- | --- |
| 300 | 10¹⁷ | −0.191 | −792 | −799 | −912 | −800 | −787 | 7.68×10¹⁴ |
| 300 | 3×10¹⁷ | −0.162 | −697 | −705 | −818 | −705 | −692 | 2.30×10¹⁵ |
| 300 | 10¹⁸ | −0.131 | −593 | −601 | −714 | −601 | −589 | 7.68×10¹⁵ |
| 300 | 3×10¹⁸ | −0.102 | −499 | −506 | −620 | −507 | −494 | 2.30×10¹⁶ |
| 300 | 10¹⁹ | −0.071 | −395 | −402 | −517 | −403 | −390 | 7.67×10¹⁶ |
| 300 | 3×10¹⁹ | −0.041 | −299 | −308 | −426 | −308 | −295 | 2.29×10¹⁷ |
| 300 | 10²⁰ | −0.004 | −194 | −204 | −329 | −204 | −191 | 7.53×10¹⁷ |
| 300 | 3×10²⁰ | +0.043 | −95 | −112 | −227 | −112 | −97 | 2.13×10¹⁸ |
| 300 | 10²¹ | +0.140 | −6 | −13 | −196 | −16 | −15 | 4.97×10¹⁸ |
| 600 | 10¹⁷ | −0.421 | −833 | −844 | −1300 | −844 | −833 | 6.22×10¹⁴ |
| 600 | 3×10¹⁷ | −0.364 | −738 | −749 | −1205 | −750 | −738 | 1.87×10¹⁵ |
| 600 | 10¹⁸ | −0.302 | −635 | −645 | −1101 | −646 | −634 | 6.22×10¹⁵ |
| 600 | 3×10¹⁸ | −0.245 | −540 | −551 | −1007 | −551 | −540 | 1.86×10¹⁶ |
| 600 | 10¹⁹ | −0.182 | −436 | −447 | −903 | −447 | −436 | 6.20×10¹⁶ |
| 600 | 3×10¹⁹ | −0.124 | −341 | −352 | −807 | −352 | −341 | 1.85×10¹⁷ |
| 600 | 10²⁰ | −0.057 | −236 | −247 | −701 | −247 | −236 | 6.01×10¹⁷ |
| 600 | 3×10²⁰ | +0.015 | −139 | −149 | −599 | −150 | −139 | 1.67×10¹⁸ |
| 600 | 10²¹ | +0.128 | −40 | −34 | −460 | −35 | −27 | 3.82×10¹⁸ |
| 900 | 10¹⁷ | −0.672 | −868 | −871 | −1267 | −870 | −858 | 4.58×10¹⁴ |
| 900 | 3×10¹⁷ | −0.587 | −773 | −776 | −1172 | −775 | −763 | 1.37×10¹⁵ |
| 900 | 10¹⁸ | −0.494 | −669 | −672 | −1069 | −671 | −660 | 4.58×10¹⁵ |
| 900 | 3×10¹⁸ | −0.408 | −575 | −578 | −974 | −576 | −565 | 1.37×10¹⁶ |
| 900 | 10¹⁹ | −0.314 | −471 | −474 | −870 | −473 | −461 | 4.56×10¹⁶ |
| 900 | 3×10¹⁹ | −0.228 | −376 | −379 | −774 | −378 | −366 | 1.36×10¹⁷ |
| 900 | 10²⁰ | −0.131 | −272 | −275 | −667 | −273 | −261 | 4.40×10¹⁷ |
| 900 | 3×10²⁰ | −0.034 | −178 | −178 | −561 | −176 | −164 | 1.21×10¹⁸ |
| 900 | 10²¹ | +0.096 | −83 | −73 | −424 | −67 | −51 | 2.87×10¹⁸ |

With four different tenths of the k-points left out of the fit, the mean S at 300 K and 10¹⁹ electrons per cm³ is −402.8, −402.8, −402.6 and −402.6.

### Limits

The error bar on a Seebeck coefficient from the bands alone is its largest change when a tenth of the k-points is left out of the fit. That covers the sampling alone, and not the functional or the model. Spin–orbit coupling is left out of S2, though heavy elements make up much of a band edge in the run that relaxed the cell, so that side's mass is uncertain. No power factor is given for holes. The holes' conductivity mass is over 3 electron masses, so they would go only about an atomic spacing between collisions, and band transport doesn't describe them. No power factor is given for electrons. The electrons' conductivity mass is over 3 electron masses, so they would go only about an atomic spacing between collisions, and band transport doesn't describe them. The holes are so heavy that they may hop, and the Seebeck coefficient of a band then doesn't apply. The electrons are so heavy that they may hop, and the Seebeck coefficient of a band then doesn't apply. The bands are taken as rigid, and as they are at 0 K. Whether the crystal can be doped so far, or survives these temperatures, isn't decided here.
